# The statistical mechanics of CsZnCuF4

The nominal charges in CsZnCuF4 are Cs +1, Zn +2, Cu +1 and F -1. This works out the orderings within each of its polymorphs, which polymorph is lowest at each temperature, and whether it would split into other compounds. These energies come from a learned interatomic potential, not from DFT, and are for static structures at zero pressure. Heights are in meV per atom above the lowest state that the search found. A structure is given by its space group, its conventional cell in Å and degrees, and one atom of each site, with its Wyckoff position and fractional coordinates. Wave vectors and meshes refer to the primitive cell that was calculated, which isn't always the one printed. An atom's neighbours are those within 1.2 times the distance of its nearest, with each distance scaled by the two atoms' covalent radii, and any within the sum of those radii.

## Exchanges

The energy in eV to exchange two atoms and relax, from the cheapest to the dearest exchange tried:
In S1, in a cell of 56 atoms: Cu with Zn, 2.38 to 2.51; Cu with Cs, 1.58 to 2.27; Zn with Cs, 2.18 to 4.53.
In S2, in a cell of 56 atoms: Cu with Zn, 1.31 to 2.52; Cu with Cs, 1.12 to 2.23; Zn with Cs, 1.15 to 4.98.
In S3, in a cell of 56 atoms: Cu with Zn, 2.79 to 2.85; Cu with Cs, 1.62 to 2.26; Zn with Cs, 2.12 to 2.95.
In S4, in a cell of 56 atoms: Cu with Zn, 0.90 to 2.89; Cu with Cs, 0.97 to 1.94; Zn with Cs, 1.06 to 4.65.
In S5, in a cell of 28 atoms: Cu with Zn, 2.53; Cu with Cs, 1.80 to 1.85; Zn with Cs, 1.64 to 1.73.
In S6, in a cell of 28 atoms: Cu with Zn, 2.51 to 2.53; Cu with Cs, 1.66 to 1.85; Zn with Cs, 1.65 to 1.87.
In S7, in a cell of 42 atoms: Cu with Zn, 0.93 to 2.75; Cu with Cs, 1.13 to 2.11; Zn with Cs, 0.94 to 2.94.
In S8, in a cell of 28 atoms: Cu with Zn, 2.52 to 2.53; Cu with Cs, 1.76 to 1.85; Zn with Cs, 1.31 to 1.91.
In S9, in a cell of 56 atoms: Cu with Zn, 0.97 to 2.78; Cu with Cs, 1.24 to 2.04; Zn with Cs, 0.95 to 3.59.
In S10, in a cell of 42 atoms: Cu with Zn, 0.83 to 2.85; Cu with Cs, 0.85 to 1.56; Zn with Cs, 0.37 to 5.38.
In S11, in a cell of 56 atoms: Cu with Zn, 2.51 to 2.85; Cu with Cs, 1.62 to 2.21; Zn with Cs, 2.20 to 3.37.
In S12, in a cell of 56 atoms: Cu with Zn, 2.50 to 2.85; Cu with Cs, 1.63 to 2.09; Zn with Cs, 1.79 to 4.23.

## Competing phases

155 phases of these elements were relaxed in the same potential. They are known or predicted structures, some with an element swapped. The lowest mixture of them with the composition CsZnCuF4, by shares of the atoms, with formation energies in eV per atom:
0.1071 of ZnF2 (P42/mnm), -2.6304
0.2857 of CsCu2F5 (P21/c), -2.1431
0.0714 of Cu (Fm-3m), 0.0000
0.5357 of CsZnF3 (R-3m), -2.8041
The mixture's formation energy is -2.3964 and that of the lowest state of CsZnCuF4 is -2.3337 eV per atom, so the crystal lies 62.6 meV/atom above the mixture at 0 K, without zero-point energy. At 0 K in this potential, CsZnCuF4 is unstable against decomposition into ZnF2, CsCu2F5, Cu and CsZnF3. A competing phase that the list lacks would raise that height.

Other phases, with the space group that each started in, its formation energy in eV per atom and its height in meV per atom above that mixture's plane:
CsCuF3 (I4/mcm) -2.326, +1
CsCuF3 (P4/mbm) -2.326, +2
Cs7Cu6F19 (P21/c) -2.371, +2
ZnF2 (Pbcn) -2.628, +3
Cu (P63/mmc) 0.003, +3
Cs4Cu3F10 (C2/m) -2.407, +7
Cu (P63/mmc) 0.008, +8
Cs4Zn3F10 (Cmce) -2.826, +9
Cs2CuF4 (Cmce) -2.524, +14
Cs2CuF4 (P21/c) -2.524, +14
Cs2CuF4 (I4/mcm) -2.524, +14
Zn2CuF6 (P42/mnm) -2.344, +21
CuF2 (P21/c) -1.815, +21
Cs7Zn4F15 (P21/c) -2.841, +23
CsZnF3 (Pm-3m) -2.774, +31
Cs3Zn2F7 (I4/mmm) -2.817, +31
Cs2ZnF4 (I4/mmm) -2.846, +33
Cs2Zn3F8 (C2/m) -2.724, +40
CuF2 (Pbca) -1.795, +41
ZnCuF4 (C2/c) -2.185, +48
Cs3Cu2F7 (I4/mmm) -2.398, +52
CsCu3F7 (C2/c) -2.002, +57
Cs2Cu3F8 (C2/m) -2.155, +59
ZnCuF4 (Ibam) -2.169, +64
Cs2ZnF4 (Pnma) -2.809, +70
ZnCuF4 (I4/mcm) -2.146, +87
Cs3ZnF5 (I4/mcm) -2.826, +94
Cs3CuF5 (P4/mbm) -2.555, +100
CsCu4F8 (C2/m) -1.844, +110
ZnCu15 (P4/mmm) -0.021, +128
ZnCu15 (P-6m2) -0.014, +135
ZnCu14 (C2/m) -0.022, +137
CsCu7F12 (Im-3) -1.678, +143
ZnCu11 (P2/m) -0.027, +172
ZnCu10 (C2/m) -0.030, +187
CsF (Fm-3m) -2.844, +221
Cs2ZnCu3F12 (R-3) -2.118, +225
ZnCu8 (I4/mmm) -0.037, +228
CsCu2F6 (I41/amd) -1.977, +234
Cs3CuF6 (P-1) -2.428, +237
CsZnCuF6 (Imma) -2.236, +240
Cs2Cu2F7 (C2/m) -2.117, +249
ZnCu7 (Fm-3m) -0.041, +257
Zn2Cu13 (P-1) -0.040, +278
Cs2CuF5 (P4/mmm) -2.277, +288
ZnCu6 (R-3) -0.047, +294
Cs4CuF7 (C2/m) -2.437, +294
CsF (Pm-3m) -2.770, +295
ZnCu6 (R-3) -0.005, +335
ZnCu5 (C2/m) -0.055, +342
CsCu3F9 (P6/mmm) -1.801, +366
CsCuF4 (P21/c) -2.033, +366
Zn2Cu9 (C2/m) -0.060, +374
Cs3Zn2F8 (R-3m) -2.457, +383
Zn3Cu13 (P-6m2) -0.062, +385
CsCuF4 (Immm) -2.010, +388
CsCuF4 (I4/mcm) -2.002, +397
Cs2Zn2F7 (Cmmm) -2.396, +403
ZnCu4 (I4/m) -0.065, +411
CsCuF4 (P4/mmm) -1.983, +416
CsZn2F6 (Fd-3m) -2.318, +423
Cs3ZnF6 (C2/m) -2.476, +427
Zn2Cu7 (P42/mnm) -0.073, +457
Cu2F5 (P-1) -1.509, +458
ZnCuF5 (P21/c) -1.845, +463
ZnCuF5 (C2/c) -1.843, +464
Cs2ZnF5 (P4/mmm) -2.391, +472
CsZn2F6 (P-31m) -2.253, +488
Zn2Cu7 (P-62m) -0.029, +500
Cs3CuF7 (P4/mbm) -2.166, +507
ZnCu3 (I4/mmm) -0.084, +512
ZnCu3 (Pm-3m) -0.083, +513
ZnCu3 (P63/mmc) -0.082, +514
CsCu2F7 (C2/c) -1.750, +515
ZnCu2F8 (P21/c) -1.666, +553
Zn3Cu8 (C2/m) -0.085, +565
Cs6F5 (C2/m) -2.528, +566
Cu3F8 (P21/c) -1.434, +568
Cs2CuF6 (Fm-3m) -2.006, +580
Zn2Cu5 (C2/c) -0.077, +604
Zn3Cu7 (C2/m) -0.088, +627
CsZn3F9 (P6/mmm) -2.084, +632
CsZnF4 (C2/c) -2.148, +648
CsCu3F10 (Pmc21) -1.552, +656
Cs3F4 (I4/mmm) -2.331, +689
ZnCu2 (Cmmm) -0.091, +704
CuF3 (R-3c) -1.338, +728
CuF3 (Im-3) -1.319, +746
CuF3 (P6322) -1.319, +747
ZnCu2 (P-3m1) -0.040, +755
Zn3Cu5 (Cmmm) -0.096, +798
CsCuF5 (P-1) -1.635, +814
CsCu2F8 (C2/m) -1.493, +817
CsCuF5 (Immm) -1.631, +818
Cs2ZnF6 (Fm-3m) -2.004, +847
Zn2Cu3 (Fdd2) -0.087, +866
ZnCuF6 (R-3) -1.493, +870
Zn5Cu7 (C2/m) -0.090, +903
Zn3Cu4 (Immm) -0.103, +918
Zn4Cu5 (I4/mmm) -0.088, +972
Cs2CuF8 (C2/m) -1.602, +1014
Zn6Cu7 (R-3m) -0.040, +1060
ZnCu (Pm-3m) -0.121, +1071
ZnCu (Cmmm) -0.121, +1071
CsF2 (I4/mmm) -1.851, +1110
CsCuF6 (R-3m) -1.373, +1114
ZnCu (P-6m2) -0.077, +1114
Zn6Cu5 (Immm) -0.082, +1218
Zn5Cu4 (I4/mmm) -0.092, +1232
Zn4Cu3 (P63/m) -0.096, +1266
Zn7Cu5 (C2/m) -0.079, +1312
Zn8Cu5 (I-43m) -0.117, +1350
Zn3Cu2 (Fdd2) -0.070, +1360
Zn5Cu3 (P4/mmm) -0.091, +1399
Zn2Cu (Pnma) -0.096, +1493
CsF3 (Pnma) -1.414, +1495
Zn35Cu17 (P1) -0.106, +1499
CsF3 (P212121) -1.408, +1501
CsF3 (P21) -1.408, +1501
Zn2Cu (Ibam) -0.045, +1544
Zn2Cu (Fddd) -0.020, +1569
CsF3 (P212121) -1.309, +1600
Zn7Cu3 (C2/m) -0.068, +1601
Zn5Cu2 (C2/c) -0.086, +1616
Zn5Cu2 (P63/mmc) -0.077, +1625
Zn3Cu (P63/mmc) -0.087, +1700
Zn3Cu (Pm-3n) -0.057, +1730
Zn3Cu (P-6m2) -0.054, +1734
CsF4 (P21/c) -1.102, +1777
Zn7Cu2 (P-31m) -0.027, +1827
Zn4Cu (I4/m) -0.032, +1875
Zn13Cu3 (Amm2) -0.057, +1880
Zn5Cu (P-62m) -0.060, +1926
CsF5 (P21/m) -0.882, +1975
Zn7Cu (P-6m2) -0.043, +2042
Zn8Cu (I4/mmm) 0.000, +2119
Zn15Cu (P-6m2) -0.017, +2218
Zn (P63/mmc) 0.000, +2384
Zn (R-3m) 0.007, +2391
Zn (Fm-3m) 0.026, +2410
CsZn13 (Fm-3c) -0.031, +2423
CsZn3 (R-3m) 0.017, +2649
F2 (C2/c) 0.000, +2754
F2 (Cmce) 0.001, +2754
F2 (C2/m) 0.002, +2756
Cs (Im-3m) 0.000, +3376
Cs (P63/mmc) 0.001, +3377
Cs (Pbcm) 0.001, +3377

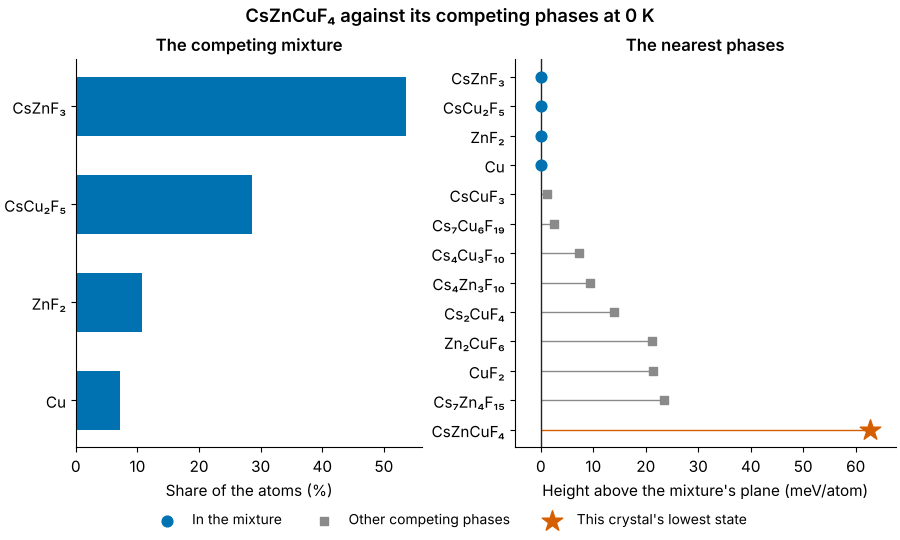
At 0 K the lowest state of CsZnCuF4 lies 62.6 meV/atom above the lowest mixture of the competing phases that were tried, which by shares of the atoms is 54% CsZnF3, 29% CsCu2F5, 11% ZnF2 and 7.1% Cu. On the right, the lowest form of each nearby phase is set against a plane through the mixture's energies.

## The polymorphs against temperature

A polymorph is one ordered structure, or one framework with all its orderings, and states of nearly the same structure count as one. Its free energy is its static energy, with the free energy of its own orderings if it has any, plus harmonic vibrations, which for a framework are interpolated between those of up to three orderings. The symmetry copies of a framework's lowest ordering don't count as entropy in it. Polymorphs don't mix: at each temperature the crystal takes the one of lowest free energy. The harmonic estimate flatters floppy frameworks, above all when hot, and knows nothing of melting. Orderings are worked out for only a few frameworks at most, so any other polymorph has no entropy of mixing, and its free energy is an upper bound.

The polymorphs in order of free energy at 300 K, with the space group (at a tolerance of its own, so it can differ from the other tables') and the volume in Å³/atom of the lowest state, and the energy in meV per atom above the products: static, and then the free energy at 100, 300, 600 and 900 K:
S1, P-1, 16.53: +62.6; +60.2, +54.9, +46.8, +39.9
S2, P-1, 16.50: +68.8; +66.1, +60.6, +52.3, +45.1
S41, Pm, 17.05: +74.4; +70.8, +62.8, +50.8, +39.9
S32, P1, 16.76: +73.0; +70.0, +63.7, +54.1, +45.7
S37, P-1, 16.41: +73.5; +70.6, +65.2, +56.7, +49.4
S3, C2/c, 16.02: +70.0; +68.3, +65.4, +60.8, +57.2
S7, I212121, 16.02: +70.2; +68.4, +65.5, +60.8, +57.1
S9, C2, 16.01: +70.3; +68.6, +65.7, +61.1, +57.5
S14, I212121, 15.99: +70.7; +68.8, +65.8, +60.9, +57.0
S4, C2/m, 16.47: +70.1; +68.6, +66.0, +61.7, +58.5
S13, P1, 16.28: +70.5; +68.9, +66.0, +61.3, +57.8
S61, P21, 17.43: +77.7; +74.0, +66.1, +54.1, +43.2
S11, P1, 16.46: +70.4; +68.9, +66.1, +61.6, +58.3
S10, P1, 16.61: +70.3; +68.9, +66.2, +61.8, +58.6
S5, C2/m, 16.94: +70.2; +68.9, +66.4, +62.4, +59.6
S49, P-1, 16.73: +76.0; +72.8, +66.4, +56.6, +47.9
S15, P1, 16.07: +70.9; +69.2, +66.5, +62.0, +58.7
S53, P1, 16.79: +76.5; +73.7, +67.8, +58.9, +51.1
S59, Cm, 16.70: +77.3; +74.4, +68.2, +58.8, +50.6
S71, P1, 16.66: +79.2; +76.0, +69.5, +59.7, +51.0
S65, P1, 16.70: +78.7; +75.7, +69.6, +60.3, +52.1
S102, P1, 17.23: +84.0; +79.7, +70.8, +57.4, +45.0 (soft modes, so its free energy is rough)
S100, P1, 17.05: +83.2; +79.7, +72.4, +61.3, +51.3
S168, C2/m, 16.39: +88.4; +84.2, +78.0, +68.2, +59.3
S131, P2/m, 16.95: +86.3; +83.5, +78.2, +70.0, +62.8
S511, P2, 17.47: +99.9; +94.7, +84.1, +67.8, +52.6 (its lowest state is S499; soft modes, so its free energy is rough)

Would CsZnCuF4 split into other compounds? At each temperature in K, its lowest polymorph, that polymorph's free energy in meV per atom above the products', so that it splits where this is positive, and the reaction:
0 (static): S1, +62.6; 4 CsZnCuF4 → ZnF2 + CsCu2F5 + 2 Cu + 3 CsZnF3
100: S1, +60.2; 4 CsZnCuF4 → ZnF2 + 2 Cu + 3 CsZnF3 + CsCu2F5
200: S1, +57.6; 4 CsZnCuF4 → ZnF2 + 2 Cu + 3 CsZnF3 + CsCu2F5
300: S1, +54.9; 4 CsZnCuF4 → ZnF2 + 2 Cu + 3 CsZnF3 + CsCu2F5
450: S1, +50.8; 4 CsZnCuF4 → ZnF2 + 2 Cu + 3 CsZnF3 + CsCu2F5
600: S1, +46.8; 4 CsZnCuF4 → ZnF2 + 2 Cu + 3 CsZnF3 + CsCu2F5
750: S1, +43.0; 16 CsZnCuF4 → 7 ZnF2 + 3 Cs4Zn3F10 + 8 Cu + 4 CsCu2F5
900: S1, +39.9; 16 CsZnCuF4 → 7 ZnF2 + 3 Cs4Zn3F10 + 8 Cu + 4 CsCu2F5

In this potential, at 100, 200, 300, 450 and 600 K CsZnCuF4 is unstable, and would split into CsCu2F5, CsZnF3, Cu and ZnF2; at 750 and 900 K it is unstable, and would split into Cs4Zn3F10, CsCu2F5, Cu and ZnF2. The products are the lowest mixture of the competing phases at each temperature, as ordered harmonic solids or ideal gases at 1 bar. There are no liquids, so a temperature at which a gas appears is rough. They form no solid solutions, which flatters a hot crystal. Nothing here says how fast it would split. Among the products at 0 K, CsZnF3 came from a known structure with an element swapped.

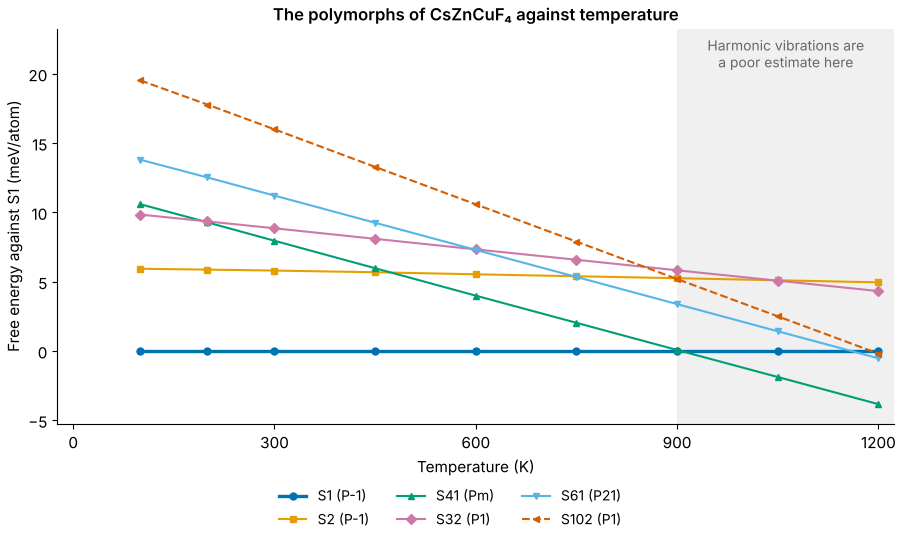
The free energies of the 6 polymorphs that come nearest to the lowest at some temperature up to 900 K, each with harmonic vibrations and any orderings of its own. The lowest is S1 from 100 to 900 K. The next is S2 at 300 K, 5.8 meV/atom higher, and S41 at 900 K, 0.1 meV/atom higher. Dashed lines are rough: S102 owes much to soft modes, where the harmonic estimate is poor.

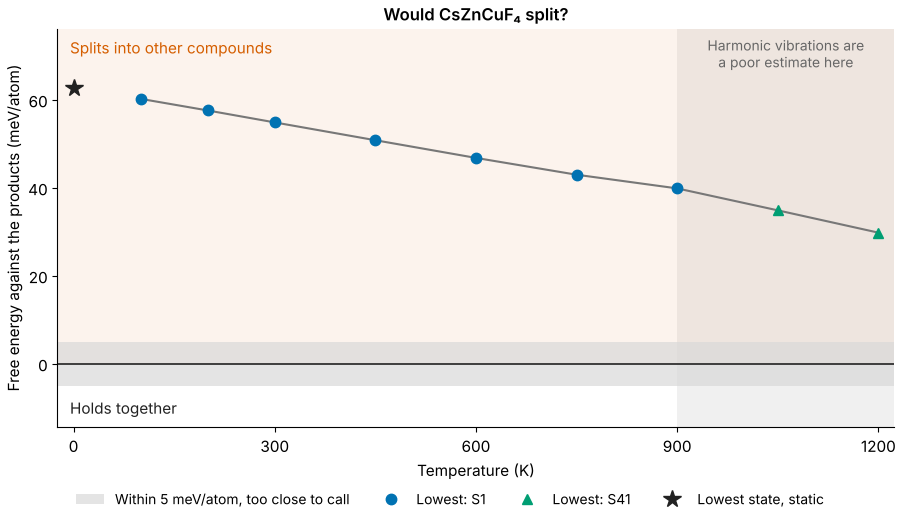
The free energy of the lowest polymorph against the lowest products at each temperature, in the learned potential with harmonic vibrations on both sides. It lies at +54.9 meV/atom at 300 K and +39.9 at 900 K. The products are CsCu2F5, CsZnF3, Cu and ZnF2 at 300 K, and Cs4Zn3F10, CsCu2F5, Cu and ZnF2 at 900 K. They form no solid solutions, and nothing is allowed to melt.
